# The orderings of Ba12Mg7Be2As6Cl24 on framework F4

The nominal charges in Ba12Mg7Be2As6Cl24 are Ba +2, Mg +2, Be +2, As -3 and Cl -1. This lists ways in which its elements can be arranged on one framework, each relaxed, atoms and cell together. These energies come from a learned interatomic potential, not from DFT, and are for static structures at zero pressure.

Framework F4 was taken from state S3853. In its cell of 51 atoms, Be and Mg share sites, which gives 36 arrangements. With the shared sites taken as alike it has space group P1, and 1 symmetry operations map the cell on itself. Symmetry leaves 36 distinct ones, and all were relaxed. In 17 the atoms left the framework as they relaxed.

The mean cell, in Å and degrees: a 7.785, b 11.301, c 17.330, α 87.4, β 95.3, γ 92.4
Its other atoms, in fractional coordinates:
Ba 0.894 0.222 0.321
Ba 0.812 0.137 0.955
Ba 0.998 0.204 0.589
Ba 0.091 0.576 0.453
Ba 0.341 0.406 0.872
Ba 0.585 0.523 0.538
Ba 0.702 0.501 0.075
Ba 0.253 0.494 0.209
Ba 0.841 0.479 0.775
Ba 0.123 0.775 0.961
Ba 0.471 0.765 0.755
Ba 0.805 0.805 0.263
As 0.645 0.014 0.614
As 0.090 0.022 0.467
As 0.412 0.968 0.888
As 0.197 0.104 0.248
As 0.680 0.018 0.136
As 0.864 0.931 0.834
Cl 0.192 0.958 0.680
Cl 0.121 0.022 0.046
Cl 0.599 0.990 0.369
Cl 0.405 0.527 0.372
Cl 0.286 0.354 0.528
Cl 0.503 0.267 0.008
Cl 0.980 0.326 0.123
Cl 0.101 0.241 0.768
Cl 0.569 0.321 0.215
Cl 0.949 0.468 0.616
Cl 0.621 0.251 0.802
Cl 0.789 0.342 0.458
Cl 0.930 0.507 0.295
Cl 0.465 0.501 0.709
Cl 0.974 0.383 0.932
Cl 0.773 0.730 0.452
Cl 0.651 0.600 0.896
Cl 0.158 0.636 0.817
Cl 0.178 0.778 0.331
Cl 0.539 0.668 0.175
Cl 0.796 0.711 0.669
Cl 0.317 0.544 0.022
Cl 0.985 0.689 0.116
Cl 0.338 0.733 0.566
The shared sites:
1 0.145 0.033 0.816
2 0.445 0.036 0.026
3 0.476 0.124 0.204
4 0.341 0.948 0.555
5 0.849 0.899 0.698
6 0.617 0.052 0.775
7 0.803 0.928 0.500
8 0.235 0.972 0.358
9 0.980 0.082 0.149

Each line gives the elements on the shared sites in that order, the space group before relaxing if it isn't P1, the number of arrangements that symmetry makes the same as this one, the relaxed volume in Å³/atom, and the energy in meV per atom above the lowest state of Ba12Mg7Be2As6Cl24 that the search found. 

Mg Mg Mg Mg Be Mg Be Mg Mg, ×1, 30.39, +131.3
Mg Mg Mg Mg Be Mg Mg Be Mg, ×1, 30.01, +129.8
Be Mg Mg Mg Be Mg Mg Mg Mg, ×1, 29.70, +133.1
Be Mg Mg Mg Mg Mg Be Mg Mg, ×1, 30.02, +139.7
Mg Mg Mg Mg Mg Mg Be Be Mg, ×1, 29.42, +136.7
Mg Mg Be Mg Mg Be Mg Mg Mg, ×1, 29.59, +133.3, left the framework
Mg Be Mg Be Mg Mg Mg Mg Mg, ×1, 29.49, +153.6, left the framework
Be Mg Mg Mg Mg Mg Mg Be Mg, ×1, 29.88, +132.0
Mg Mg Mg Be Mg Be Mg Mg Mg, ×1, 30.55, +138.5, left the framework
Mg Be Mg Mg Mg Be Mg Mg Mg, ×1, 29.93, +142.7
Mg Mg Mg Mg Mg Mg Be Mg Be, ×1, 29.72, +132.4, left the framework
Be Mg Mg Mg Mg Mg Mg Mg Be, ×1, 29.23, +130.1, left the framework
Mg Be Be Mg Mg Mg Mg Mg Mg, ×1, 30.13, +128.1, left the framework
Mg Mg Be Be Mg Mg Mg Mg Mg, ×1, 28.75, +126.8, left the framework
Mg Mg Mg Mg Mg Mg Mg Be Be, ×1, 29.80, +131.4
Mg Mg Mg Mg Be Mg Mg Mg Be, ×1, 29.42, +119.8, left the framework
Be Mg Be Mg Mg Mg Mg Mg Mg, ×1, 29.50, +133.9
Mg Mg Mg Mg Mg Be Be Mg Mg, ×1, 30.36, +127.4
Mg Be Mg Mg Mg Mg Mg Mg Be, ×1, 29.53, +133.8, left the framework
Mg Mg Mg Be Mg Mg Mg Mg Be, ×1, 28.48, +131.1, left the framework
Mg Mg Be Mg Mg Mg Mg Be Mg, ×1, 29.04, +129.9
Mg Mg Mg Mg Mg Be Mg Be Mg, ×1, 30.12, +130.0
Mg Mg Be Mg Mg Mg Be Mg Mg, ×1, 30.51, +132.8, left the framework
Be Mg Mg Mg Mg Be Mg Mg Mg, ×1, 29.73, +136.7
Mg Mg Be Mg Be Mg Mg Mg Mg, ×1, 29.10, +128.5
Mg Mg Mg Mg Be Be Mg Mg Mg, ×1, 30.16, +132.1
Mg Be Mg Mg Be Mg Mg Mg Mg, ×1, 29.61, +136.7, left the framework
Mg Mg Mg Be Be Mg Mg Mg Mg, ×1, 29.69, +149.5
Mg Mg Be Mg Mg Mg Mg Mg Be, ×1, 28.91, +130.7
Mg Mg Mg Be Mg Mg Mg Be Mg, ×1, 28.82, +110.4, left the framework
Mg Be Mg Mg Mg Mg Mg Be Mg, ×1, 30.01, +135.7
Be Be Mg Mg Mg Mg Mg Mg Mg, ×1, 29.63, +139.8, left the framework
Be Mg Mg Be Mg Mg Mg Mg Mg, ×1, 29.10, +115.1, left the framework
Mg Mg Mg Be Mg Mg Be Mg Mg, ×1, 30.39, +145.1, left the framework
Mg Be Mg Mg Mg Mg Be Mg Mg, ×1, 31.04, +130.1, left the framework
Mg Mg Mg Mg Mg Be Mg Mg Be, ×1, 30.27, +134.4

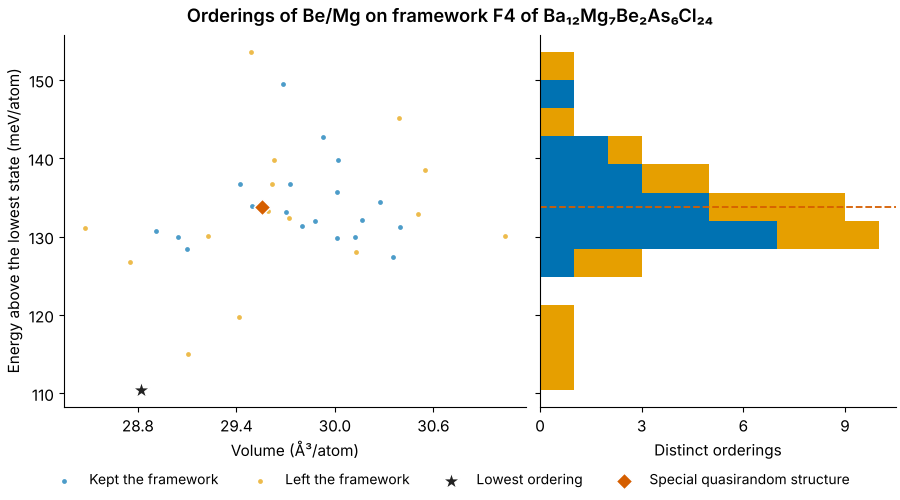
The 36 distinct orderings of Be/Mg in the 51-atom cell of framework F4 lie from +110.4 to +153.6 meV/atom once relaxed. The special quasirandom structure lies at +133.7. The mean over all arrangements is +132.9. In 17 the atoms left the framework.
